# Isotope shifts of the vibrations: K2CrPdO5, polymorph S43

The nominal charges in K2CrPdO5 are K +1, Cr +6, Pd +2 and O -2.

The modes are from r²SCAN+rVV10, in our DFT code.

Changing an isotope changes the masses and leaves the force constants alone, so the shifts show which atoms each line belongs to. The dynamical matrix was built again from the force constants that were calculated for the vibrations at Γ, with each of the elements below in turn given another mass, and modes were paired by the overlap of their eigenvectors. A star marks a pair whose squared overlap is under 0.7, where the new mass mixes neighbouring modes and the shift means little. The masses are physical constants.

| Element | Usual mass (amu) | Substituted mass (amu) |
| --- | --- | --- |
| O | 15.999 | 17.999 |
| K | 39.098 | 40.962 |
| Cr | 51.996 | 53.939 |

| cm⁻¹ | Symmetry | O's share (%), and shift with ¹⁸O (cm⁻¹) | K's share (%), and shift with ⁴¹K (cm⁻¹) | Cr's share (%), and shift with ⁵⁴Cr (cm⁻¹) |
| --- | --- | --- | --- | --- |
| 34.2 | Bg | 45, -0.93 | 10, -0.08 | 10, -0.06 |
| 42.0 | Ag | 26, -0.66 | 19, -0.19 | 12, -0.10 |
| 54.8 | Au | 64, -2.08 | 25, -0.32 | 3, -0.03 |
| 62.9 | Ag | 23, -0.88 | 22, -0.33 | 6, -0.07 |
| 64.7 | Bu | 32, -1.27 | 30, -0.46 | 23, -0.28 |
| 65.8 | Bg | 57, -2.22 | 30, -0.47 | 10, -0.13 |
| 66.1 | Au | 73, -2.85 | 9, -0.14 | 7, -0.09 |
| 72.0 | Ag | 32, -1.46 | 42, -0.72 | 19, -0.25 |
| 76.7 | Au | 39, -1.81 | 44, -0.80 | 12, -0.17 |
| 77.5 | Bg | 67, -3.06 | 5, -0.09 | 7, -0.10 |
| 79.2 | Ag | 34, -1.69 | 46, -0.87 | 14, -0.21 |
| 81.9 | Bu | 43, -2.24 | 44, -0.88 | 2, -0.03 |
| 85.6 | Ag | 32, -1.59 | 45, -0.87 | 12, -0.19 |
| 87.0 | Bu | 16, -0.73 | 76, -1.48 | 7, -0.11 |
| 87.9 | Bg | 40, -2.16 | 45, -0.92 | 13, -0.21 |
| 92.6 | Ag | 39, -2.21 | 24, -0.53 | 18, -0.31 |
| 92.7 | Bu | 53, -2.96 | 10, -0.22 | 24, -0.41 |
| 105.9 | Bg | 41, -2.78 | 44, -1.13 | 10, -0.20 |
| 108.7 | Bu | 45, -2.95 | 25, -0.68 | 8, -0.16 |
| 110.2 | Ag | 27, -1.98 | 65, -1.69 | 4, -0.08 |
| 116.8 | Ag | 31, -1.99 | 48, -1.27 | 13, -0.28 |
| 118.1 | Au | 73, -5.34 | 24, -0.74 | 2, -0.04 |
| 118.8 | Bu | 12, -0.86 | 76, -2.05 | 2, -0.05 |
| 124.2 | Bg | 14, -0.95 | 85, -2.41 | 1, -0.03 |
| 126.4 | Au | 34, -2.69 | 55, -1.62 | 2, -0.05 |
| 128.4 | Ag | 11, -0.84 | 84, -2.49 | 4, -0.10 |
| 130.1 | Bg | 46, -3.54 | 44, -1.34 | 0, -0.01 |
| 130.6 | Bu | 7, -0.55 | 84, -2.52 | 4, -0.09 |
| 131.1 | Au | 28, -1.89 | 67, -1.98 | 3, -0.07 |
| 134.3 | Au | 33, -2.58 | 57, -1.74 | 8, -0.20 |
| 136.6 | Bu | 4, -0.36 | 69, -2.18 | 1, -0.04 |
| 137.0 | Bg | 52, -3.99 | 46, -1.44 | 1, -0.03 |
| 139.2 | Ag | 10, -0.82 | 73, -2.34 | 3, -0.07 |
| 144.9 | Ag | 12, -1.01 | 49, -1.67 | 8, -0.23 |
| 149.3 | Bu | 28, -2.75 | 47, -1.84 | 4, -0.10 |
| 150.7 | Au | 81, -6.69 | 15, -0.50 | 4, -0.11 |
| 154.5 | Ag | 7, -0.70 | 56, -2.05 | 7, -0.21 |
| 157.0 | Bu | 25, -1.92 | 55, -1.86 | 5, -0.14 |
| 158.2 | Au | 23, -1.94 | 70, -2.52 | 5, -0.13 |
| 162.4 | Bg | 79, -7.26 | 15, -0.54 | 3, -0.10 |
| 163.0 | Bg | 27, -2.32 | 66, -2.43 | 6, -0.17 |
| 165.1 | Bu | 24, -2.20 | 29, -1.13 | 9, -0.28 |
| 167.3 | Ag | 16, -1.58 | 46, -1.71 | 9, -0.27 |
| 169.8 | Bu | 11, -1.10 | 59, -2.29 | 2, -0.07 |
| 175.2 | Ag | 35, -3.29 | 35, -1.34 | 5, -0.16 |
| 177.5 | Au | 64, -6.50 | 7, -0.27 | 8, -0.27 |
| 182.5 | Ag | 17, -1.91 | 57, -2.37 | 4, -0.14 |
| 186.5 | Bu | 16, -1.81 | 48, -2.16 | 5, -0.18 |
| 189.7 | Bg | 64, -6.99 | 8, -0.32 | 11, -0.40 |
| 191.4 | Bu | 32, -3.27 | 41, -1.62 | 6, -0.20 |
| 194.0 | Ag | 43, -4.58 | 31, -1.38 | 2, -0.08 |
| 223.1 | Bu | 36, -4.76 | 11, -0.53 | 29, -1.17 |
| 224.7 | Ag | 36, -4.79 | 10, -0.49 | 26, -1.08 |
| 243.9 | Au | 83, -11.68 | 1, -0.05 | 3, -0.11 |
| 244.1 | Bg | 84, -11.77 | 1, -0.03 | 2, -0.10 |
| 251.2 | Au | 30, -4.40 | 1, -0.03 | 3, -0.14 |
| 252.8 | Bu | 30, -4.57 | 43, -2.42 | 21, -0.99 |
| 253.4 | Ag | 30, -4.59 | 44, -2.48 | 20, -0.93 |
| 253.6 | Bg | 31, -4.55 | 1, -0.06 | 4, -0.18 |
| 312.5 | Bu | 83, -14.71 | 1, -0.09 | 2, -0.12 |
| 315.4 | Ag | 83, -14.88 | 1, -0.10 | 3, -0.18 |
| 339.2 | Au | 98, -19.03 | 0, -0.01 | 1, -0.07 |
| 343.2 | Bg | 98, -19.23 | 0, -0.01 | 1, -0.08 |
| 347.0 | Au | 99, -19.72 | 0, -0.01 | 0, -0.02 |
| 348.4 | Bg | 99, -19.82 | 0, 0.00 | 0, -0.02 |
| 354.5 | Ag | 97, -19.75 | 1, -0.04 | 2, -0.10 |
| 356.4 | Bu | 95, -19.49 | 0, -0.03 | 4, -0.26 |
| 368.5 | Bu | 97, -20.41 | 0, -0.04 | 1, -0.07 |
| 369.2 | Ag | 97, -20.52 | 1, -0.05 | 0, -0.02 |
| 388.6 | Bu | 73, -16.33 | 0, -0.02 | 26, -1.83 |
| 391.6 | Ag | 76, -17.42 | 1, -0.04 | 23, -1.67 |
| 393.2 | Bu | 87, -19.42 | 0, -0.02 | 11, -0.78 |
| 396.6 | Ag | 85, -18.92 | 0, -0.04 | 13, -0.90 |
| 406.4 | Bu | 71, -16.58 | 0, -0.03 | 28, -2.08 |
| 412.6 | Au | 67, -16.08 | 0, 0.00 | 32, -2.42 |
| 413.0 | Ag | 73, -17.37 | 1, -0.08 | 25, -1.87 |
| 414.7 | Bu | 78, -18.50 | 1, -0.08 | 21, -1.59 |
| 417.2 | Ag | 78, -18.66 | 1, -0.12 | 20, -1.53 |
| 418.5 | Bg | 69, -16.86 | 0, -0.01 | 30, -2.30 |
| 422.3 | Au | 68, -16.62 | 0, 0.00 | 31, -2.38 |
| 428.7 | Bg | 71, -17.50 | 0, -0.01 | 28, -2.22 |
| 461.1 | Au | 88, -22.85 | 0, 0.00 | 2, -0.16 |
| 461.9 | Bg | 87, -22.60 | 0, -0.01 | 3, -0.22 |
| 554.0 | Ag | 83, -26.24 | 0, 0.00 | 0, -0.01 |
| 554.7 | Bu | 83, -26.27 | 0, 0.00 | 0, -0.01 |
| 557.4 | Bg | 88, -27.92 | 0, 0.00 | 0, -0.01 |
| 557.5 | Au | 88, -27.93 | 0, 0.00 | 0, -0.01 |
| 608.9 | Bu | 93, -32.39 | 0, 0.00 | 0, -0.01 |
| 611.2 | Ag | 93, -32.50 | 0, -0.01 | 0, 0.00 |
| 880.4 | Bu | 98, -49.65 | 0, -0.01 | 2, -0.30 |
| 882.7 | Ag | 97, -49.54 | 0, -0.01 | 2, -0.45 |
| 884.2 | Bu | 98, -49.92 | 0, 0.00 | 1, -0.25 |
| 885.3 | Ag | 99, -50.04 | 0, 0.00 | 1, -0.21 |
| 886.0 | Au | 70, -35.19 | 0, 0.00 | 30, -4.71 |
| 891.7 | Bg | 70, -35.30 | 0, 0.00 | 30, -4.77 |
| 914.3 | Au | 71, -36.73 | 0, 0.00 | 29, -4.74 |
| 914.5 | Bg | 71, -36.70 | 0, 0.00 | 29, -4.75 |
| 917.3 | Bu | 70, -36.30 | 0, 0.00 | 30, -4.90 |
| 920.5 | Ag | 69, -35.66 | 0, -0.01 | 31, -5.19 |
| 924.6 | Ag | 70, -36.31 | 0, -0.01 | 30, -4.94 |
| 928.0 | Bu | 70, -36.80 | 0, 0.00 | 30, -4.92 |
| 951.2 | Bu | 69, -37.14 | 0, 0.00 | 31, -5.24 |
| 951.7 | Ag | 69, -37.16 | 0, -0.01 | 31, -5.25 |
| 958.6 | Ag | 70, -37.64 | 0, -0.01 | 30, -5.21 |
| 977.9 | Bu | 70, -38.71 | 0, -0.02 | 30, -5.24 |

For a small change of mass, or a mode that the element dominates, and unless the mode mixes with a near one of its own symmetry, a shift is close to ω[√(1 − s(1 − m/m′)) − 1], where m and m′ are the two masses and s is the element's share of the kinetic energy. That is exact for a diatomic molecule, and for any mode to first order in the change of mass. For the mode at 885 cm⁻¹ (Ag) with ¹⁸O that is 885.3 × [√(1 − 0.986 × 0.1111) − 1] = -49.92 cm⁻¹, against -50.04 from the whole matrix. The shifts are harmonic, and leave out the change of volume and the disorder of a mixture of isotopes.

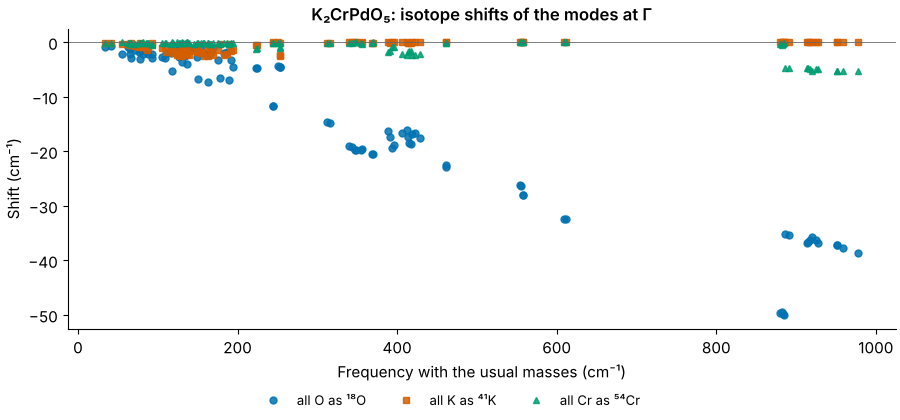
How far each real mode at Γ of polymorph S43 of K2CrPdO5 moves when all atoms of one element are given another isotope's mass.
